# Isotope shifts of the vibrations: TaTlRuO5, polymorph S9

The nominal charges in TaTlRuO5 are Ta +5, Tl +1, Ru +4 and O -2.

The modes are from r²SCAN+rVV10 with a Hubbard U of 3.64 eV on Ru, in our DFT code. The log of the vibrations tells of the spins and the U.

Changing an isotope changes the masses and leaves the force constants alone, so the shifts show which atoms each line belongs to. The dynamical matrix was built again from the force constants that were calculated for the vibrations at Γ, with each of the elements below in turn given another mass, and modes were paired by the overlap of their eigenvectors. A star marks a pair whose squared overlap is under 0.7, where the new mass mixes neighbouring modes and the shift means little. The masses are physical constants.

| Element | Usual mass (amu) | Substituted mass (amu) |
| --- | --- | --- |
| O | 15.999 | 17.999 |

| cm⁻¹ | Symmetry | O's share (%), and shift with ¹⁸O (cm⁻¹) |
| --- | --- | --- |
| 38.0 | Au | 0, 0.00 |
| 40.0 | B1g | 2, -0.05 |
| 44.1 | B3g | 0, 0.00 |
| 46.3 | B2u | 6, -0.17 |
| 47.2 | Ag | 12, -0.36 |
| 51.9 | B1u | 5, -0.16 |
| 63.7 | B2g | 1, -0.04 |
| 70.5 | B1g | 11, -0.50 |
| 73.1 | B1u | 5, -0.23 |
| 74.3 | B3u | 0, -0.02 |
| 78.3 | B2g | 4, -0.20 |
| 78.3 | Ag | 7, -0.36 |
| 81.4 | Au | 8, -0.42 |
| 89.1 | B3u | 9, -0.51 |
| 91.7 | B3g | 6, -0.32 |
| 100.5 | Ag | 6, -0.39 |
| 105.7 | B3u | 20, -1.33 |
| 112.0 | B1u | 18, -1.26 |
| 116.0 | B2g | 16, -1.17 |
| 122.2 | B3u | 17, -1.28 |
| 124.4 | B1g | 12, -0.94 |
| 124.9 | B2u | 12, -0.92 |
| 134.5 | Au | 15, -1.26 |
| 136.2 | B3g | 13, -1.12 |
| 146.7 | Ag | 13, -1.18 |
| 168.2 | B2g | 19, -2.00 |
| 197.3 | B1u | 32, -3.88 |
| 199.4 | Ag | 14, -2.00 |
| 215.9 | Ag | 29, -3.80 |
| 223.6 | B3u | 21, -2.97 |
| 236.8 | B2g | 23, -3.57 |
| 264.8 | B1u | 66, -11.33 |
| 270.8 | B2g | 44, -8.07 |
| 273.9 | Au | 95, -14.81 |
| 274.0 | B2u | 91, -14.30 |
| 285.1 | Au | 100, -16.28 |
| 285.9 | B3g | 100, -16.32 |
| 289.3 | B3u | 96, -15.83 |
| 290.4 | B1u | 58, -8.74 |
| 291.5 | B2g | 76, -12.02 |
| 295.3 | Ag | 94, -15.98 |
| 320.0 | B3u | 80, -14.49 |
| 321.6 | Ag | 78, -14.41 |
| 325.0 | B2g | 77, -13.67 |
| 327.6 | Ag | 74, -13.35 |
| 332.0 | B2u | 91, -17.15 |
| 332.3 | B1g | 90, -17.00 |
| 333.2 | B1u | 84, -15.79 |
| 341.8 | B3u | 88, -17.23 |
| 395.1 | B1u | 69, -15.95 |
| 412.0 | B1u | 93, -21.66 |
| 412.4 | B2g | 95, -22.29 |
| 419.7 | Ag | 91, -21.76 |
| 425.2 | B3u | 99, -24.08 |
| 427.6 | B3g | 93, -22.87 |
| 432.5 | Ag | 99, -24.39 |
| 434.4 | B1g | 99, -24.60 |
| 437.5 | B2g | 95, -23.68 |
| 452.7 | B1u | 85, -21.34 |
| 460.1 | Au | 87, -22.87 |
| 461.6 | B2g | 64, -16.35 |
| 466.5 | B1u | 83, -21.83 |
| 468.0 | B3u | 81, -21.59 |
| 475.4 | B2u | 98, -26.63 |
| 483.0 | B3g | 93, -25.66 |
| 490.7 | B1g | 98, -27.57 |
| 492.8 | B3u | 94, -26.54 |
| 496.3 | Ag | 95, -26.89 |
| 507.4 | B3u | 93, -26.82 |
| 515.6 | B1g | 90, -26.45 |
| 523.7 | B2u | 90, -26.98 |
| 524.2 | B3g | 98, -29.25 |
| 531.7 | Au | 98, -29.76 |
| 549.7 | Ag | 98, -30.89 |
| 554.1 | B2g | 99, -31.39 |
| 582.2 | B3u | 90, -29.96 |
| 590.9 | B1u | 97, -32.84 |
| 595.3 | Ag | 92, -31.20 |
| 605.5 | B2g | 99, -34.09 |
| 640.0 | B1u | 96, -35.22 |
| 641.2 | B2g | 98, -35.76 |
| 641.3 | Ag | 98, -35.74 |
| 644.0 | B1g | 97, -35.86 |
| 646.2 | B2u | 98, -36.06 |
| 647.0 | B3g | 97, -35.75 |
| 649.5 | Au | 97, -35.91 |
| 666.3 | B3u | 96, -36.65 |
| 708.9 | Ag | 98, -39.81 |
| 713.5 | B3u | 100, -40.70 |
| 715.6 | B1u | 96, -39.14 |
| 721.5 | B2g | 92, -37.66 |
| 769.2 | B1u | 100, -43.83 |
| 769.3 | B2g | 100, -43.82 |

For a small change of mass, or a mode that the element dominates, and unless the mode mixes with a near one of its own symmetry, a shift is close to ω[√(1 − s(1 − m/m′)) − 1], where m and m′ are the two masses and s is the element's share of the kinetic energy. That is exact for a diatomic molecule, and for any mode to first order in the change of mass. For the mode at 769 cm⁻¹ (B1u) with ¹⁸O that is 769.2 × [√(1 − 0.996 × 0.1111) − 1] = -43.83 cm⁻¹, against -43.83 from the whole matrix. The shifts are harmonic, and leave out the change of volume and the disorder of a mixture of isotopes.

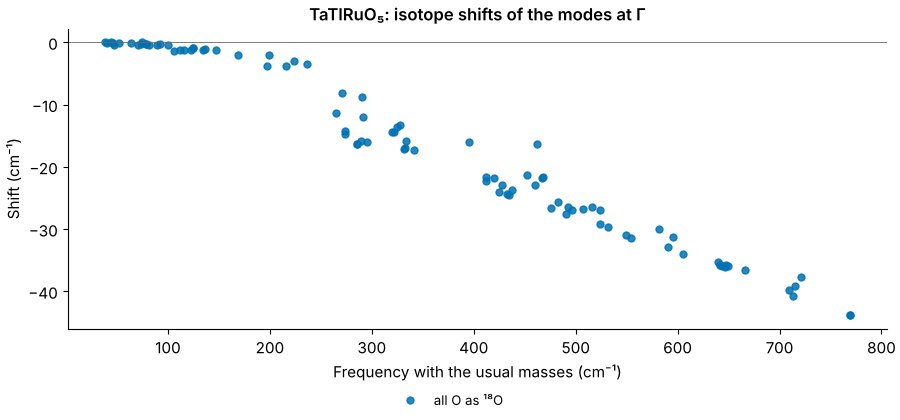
How far each real mode at Γ of polymorph S9 of TaTlRuO5 moves when all atoms of one element are given another isotope's mass.
